# Isotope shifts of the vibrations: Al3Co2Cu9B2P2Cl36, polymorph F2

The nominal charges in Al3Co2Cu9B2P2Cl36 are Al +3, Co +3, Cu +1, B +3, P +3 and Cl -1.

The state of this polymorph that was run is F2-1.

The modes are from r²SCAN+rVV10 with a Hubbard U of 4.46 eV on Co, in our DFT code. The log of the vibrations tells of the spins and the U.

Changing an isotope changes the masses and leaves the force constants alone, so the shifts show which atoms each line belongs to. The dynamical matrix was built again from the force constants that were calculated for the vibrations at Γ, with each of the elements below in turn given another mass, and modes were paired by the overlap of their eigenvectors. A star marks a pair whose squared overlap is under 0.7, where the new mass mixes neighbouring modes and the shift means little. The masses are physical constants.

| Element | Usual mass (amu) | Substituted mass (amu) |
| --- | --- | --- |
| B | 10.810 | 10.013 |
| Cl | 35.450 | 36.966 |
| Cu | 63.546 | 64.928 |

| cm⁻¹ | Symmetry | B's share (%), and shift with ¹⁰B (cm⁻¹) | Cl's share (%), and shift with ³⁷Cl (cm⁻¹) | Cu's share (%), and shift with ⁶⁵Cu (cm⁻¹) |
| --- | --- | --- | --- | --- |
| 27.5 | A | 0, 0.00 | 25, -0.15 | 72, -0.21 |
| 32.9 | A | 0, 0.00 | 25, -0.19 | 70, -0.25 |
| 34.0 | A | 1, 0.01 | 39, -0.28 | 54, -0.20 |
| 36.0 | A | 0, 0.01 | 70, -0.53 | 22, -0.09 |
| 37.3 | A | 0, 0.01 | 65, -0.51 | 25, -0.10 |
| 39.3 | A | 0, 0.00 | 56, -0.47 | 33, -0.14 |
| 41.5 | A | 0, 0.00 | 39, -0.36 | 51, -0.23 |
| 41.7 | A | 0, 0.01 | 52, -0.43 | 40, -0.18 |
| 43.0 | A | 0, 0.00 | 56, -0.51 | 33, -0.15 |
| 43.9 | A | 1, 0.02 | 64, -0.59 | 26, -0.12 |
| 46.2 | A | 1, 0.02 | 56, -0.55 | 32, -0.17 |
| 46.7 | A | 1, 0.01 | 55, -0.54 | 36, -0.18 |
| 47.6 | A | 0, 0.01 | 49, -0.50 | 36, -0.19 |
| 48.8 | A | 1, 0.01 | 52, -0.54 | 38, -0.20 |
| 49.3 | A | 0, 0.01 | 45, -0.47 | 50, -0.27 |
| 49.6 | A | 0, 0.00 | 48, -0.49 | 44, -0.24 |
| 51.1 | A | 0, 0.00 | 44, -0.47 | 46, -0.26 |
| 51.8 | A | 0, 0.00 | 61, -0.66 | 31, -0.17 |
| 52.9 | A | 1, 0.03 | 60, -0.67 | 31, -0.18 |
| 54.6 | A | 0, 0.01 | 54, -0.62 | 40, -0.23 |
| 55.7 | A | 0, 0.00 | 68, -0.80 | 27, -0.16 |
| 56.6 | A | 0, 0.01 | 46, -0.55 | 45, -0.27 |
| 58.7 | A | 0, 0.01 | 59, -0.73 | 37, -0.24 |
| 58.8 | A | 1, 0.01 | 54, -0.66 | 41, -0.27 |
| 60.4 | A | 1, 0.02 | 55, -0.69 | 36, -0.23 |
| 61.2 | A | 0, 0.01 | 50, -0.64 | 40, -0.26 |
| 62.9 | A | 0, 0.00 | 62, -0.85 | 33, -0.24 |
| 63.7 | A | 0, 0.00 | 55, -0.75 | 34, -0.23 |
| 64.1 | A | 1, 0.03 | 73, -0.94 | 21, -0.15 |
| 64.7 | A | 1, 0.02 | 65, -0.86 | 29, -0.20 |
| 66.2 | A | 1, 0.02 | 55, -0.75 | 34, -0.24 |
| 68.2 | A | 1, 0.02 | 57, -0.82 | 31, -0.23 |
| 69.5 | A | 0, 0.01 | 65, -0.94 | 29, -0.22 |
| 70.4 | A | 0, 0.00 | 69, -1.02 | 21, -0.16 |
| 71.5 | A | 1, 0.02 | 63, -0.93 | 27, -0.20 |
| 72.9 | A | 0, 0.01 | 52, -0.80 | 42, -0.33 |
| 74.2 | A | 0, 0.01 | 69, -1.07 | 24, -0.20 |
| 74.8 | A | 0, 0.01 | 58, -0.91 | 30, -0.24 |
| 76.8 | A | 0, 0.01 | 57, -0.90 | 32, -0.26 |
| 77.5 | A | 0, 0.01 | 63, -1.01 | 24, -0.19 |
| 78.0 | A | 2, 0.04 | 69, -1.12 | 21, -0.18 |
| 80.1 | A | 0, 0.00 | 65, -1.11 | 27, -0.23 |
| 81.0 | A | 1, 0.02 | 77, -1.27 | 18, -0.15 |
| 81.7 | A | 1, 0.03 | 71, -1.23 | 21, -0.18 |
| 83.3 | A | 1, 0.02 | 77, -1.32 | 15, -0.13 |
| 83.8 | A | 1, 0.05 | 76, -1.33 | 16, -0.14 |
| 86.0 | A | 1, 0.03 | 80, -1.44 | 13, -0.12 |
| 87.2 | A | 1, 0.03 | 49, -0.97 | 41, -0.39 |
| 88.0 | A | 1, 0.02 | 79, -1.39 | 13, -0.12 |
| 89.7 | A | 1, 0.02 | 68, -1.29 | 22, -0.21 |
| 91.8 | A | 0, 0.01 | 76, -1.44 | 15, -0.15 |
| 94.2 | A | 1, 0.05 | 68, -1.32 | 25, -0.25 |
| 96.9 | A | 0, 0.01 | 71, -1.45 | 18, -0.19 |
| 97.0 | A | 0, 0.02 | 76, -1.52 | 13, -0.13 |
| 99.5 | A | 0, 0.01 | 75, -1.55 | 18, -0.19 |
| 100.8 | A | 0, 0.00 | 85, -1.78 | 5, -0.05 |
| 102.3 | A | 0, 0.01 | 62, -1.40 | 26, -0.28 |
| 103.4 | A | 0, 0.01 | 85, -1.75 | 6, -0.07 |
| 105.2 | A | 0, 0.02 | 74, -1.60 | 18, -0.21 |
| 106.0 | A | 0, 0.00 | 69, -1.55 | 10, -0.12 |
| 107.7 | A | 0, 0.01 | 62, -1.35 | 22, -0.25 |
| 110.3 | A | 0, 0.01 | 75, -1.71 | 10, -0.11 |
| 112.9 | A | 0, 0.00 | 83, -1.94 | 7, -0.08 |
| 115.6 | A | 0, 0.01 | 65, -1.57 | 24, -0.29 |
| 120.7 | A | 0, 0.02 | 74, -1.86 | 21, -0.27 |
| 123.7 | A | 0, 0.00 | 87, -2.24 | 7, -0.10 |
| 125.8 | A | 0, 0.00 | 82, -2.13 | 11, -0.15 |
| 130.4 | A | 0, 0.02 | 69, -1.87 | 15, -0.20 |
| 133.2 | A | 0, 0.02 | 76, -2.08 | 19, -0.27 |
| 134.8 | A | 0, 0.00 | 70, -2.09 | 24, -0.38 |
| 135.7 | A | 0, 0.01 | 49, -1.32 | 39, -0.54 |
| 138.7 | A | 0, 0.01 | 80, -2.23 | 10, -0.14 |
| 144.1 | A | 0, 0.01 | 88, -2.65 | 3, -0.06 |
| 145.5 | A | 1, 0.07 | 78, -2.34 | 19, -0.29 |
| 147.5 | A | 1, 0.06 | 79, -2.39 | 18, -0.29 |
| 155.1 | A | 0, 0.02 | 76, -2.47 | 8, -0.13 |
| 158.3 | A | 2, 0.10 | 78, -2.58 | 15, -0.27 |
| 159.5 | A | 2, 0.13 | 78, -2.57 | 14, -0.23 |
| 161.8 | A | 0, 0.02 | 76, -2.55 | 6, -0.11 |
| 164.9 | A | 0, 0.00 | 76, -2.60 | 10, -0.18 |
| 165.6 | A | 0, 0.01 | 77, -2.66 | 5, -0.08 |
| 168.1 | A | 0, 0.02 | 82, -2.86 | 4, -0.08 |
| 170.9 | A | 2, 0.11 | 72, -2.58 | 11, -0.20 |
| 173.8 | A | 0, 0.00 | 99, -3.55 | 0, -0.01 |
| 175.9 | A | 0, 0.00 | 95, -3.51 | 4, -0.09 |
| 176.6 | A | 0, 0.02 | 80, -2.91 | 14, -0.24 |
| 180.2 | A | 0, 0.00 | 77, -2.86 | 21, -0.40 |
| 184.4 | A | 0, 0.01 | 82, -3.12 | 17, -0.32 |
| 187.6 | A | 0, 0.00 | 78, -3.03 | 19, -0.38 |
| 192.4 | A | 0, 0.00 | 84, -3.34 | 10, -0.20 |
| 194.3 | A | 0, 0.01 | 88, -3.52 | 10, -0.22 |
| 203.3 | A | 0, 0.02 | 85, -3.61 | 6, -0.15 |
| 205.7 | A | 0, 0.02 | 87, -3.70 | 9, -0.20 |
| 208.3 | A | 1, 0.04 | 86, -3.73 | 12, -0.28 |
| 208.7 | A | 1, 0.05 | 86, -3.69 | 11, -0.24 |
| 211.4 | A | 2, 0.13 | 87, -3.82 | 9, -0.21 |
| 213.9 | A | 3, 0.20 | 83, -3.67 | 11, -0.24 |
| 216.1 | A | 1, 0.07 | 85, -3.81 | 11, -0.25 |
| 218.8 | A | 2, 0.16 | 85, -3.84 | 11, -0.25 |
| 221.4 | A | 0, 0.04 | 88, -4.01 | 10, -0.24 |
| 230.3 | A | 0, 0.01 | 87, -4.14 | 10, -0.26 |
| 231.8 | A | 0, 0.03 | 87, -4.18 | 9, -0.21 |
| 235.7 | A | 0, 0.04 | 84, -4.15 | 13, -0.35 |
| 238.8 | A | 0, 0.03 | 89, -4.42 | 8, -0.22 |
| 240.3 | A | 0, 0.04 | 88, -4.36 | 9, -0.25* |
| 240.4 | A | 0, 0.02 | 84, -4.17 | 11, -0.26* |
| 242.1 | A | 0, 0.01 | 84, -4.23 | 4, -0.11 |
| 243.0 | A | 0, 0.03 | 85, -4.31 | 2, -0.06 |
| 243.9 | A | 0, 0.04 | 87, -4.41 | 6, -0.14 |
| 245.2 | A | 0, 0.01 | 84, -4.29 | 1, -0.03 |
| 248.4 | A | 2, 0.16 | 85, -4.38 | 12, -0.34 |
| 249.7 | A | 2, 0.16 | 72, -3.70 | 25, -0.63 |
| 252.9 | A | 1, 0.08 | 80, -4.19 | 14, -0.40 |
| 253.8 | A | 1, 0.07 | 83, -4.35 | 11, -0.26 |
| 265.0 | A | 0, 0.03 | 80, -4.42 | 18, -0.51 |
| 266.1 | A | 1, 0.11 | 82, -4.53 | 13, -0.35 |
| 269.2 | A | 0, 0.04 | 80, -4.41 | 13, -0.37 |
| 270.8 | A | 3, 0.30 | 90, -5.03 | 6, -0.17 |
| 277.9 | A | 3, 0.26 | 81, -4.71 | 8, -0.22 |
| 279.7 | A | 5, 0.64 | 79, -4.58 | 4, -0.12 |
| 285.3 | A | 0, 0.02 | 76, -4.49 | 22, -0.68 |
| 287.9 | A | 0, 0.03 | 67, -4.04 | 1, -0.02 |
| 291.4 | A | 2, 0.23 | 90, -5.43 | 5, -0.15 |
| 293.0 | A | 1, 0.13 | 85, -5.09 | 2, -0.07 |
| 295.2 | A | 2, 0.18 | 92, -5.59 | 2, -0.06 |
| 298.7 | A | 0, 0.01 | 91, -5.59 | 8, -0.24 |
| 303.1 | A | 1, 0.10 | 79, -4.97 | 3, -0.10 |
| 304.3 | A | 0, 0.03 | 73, -4.62 | 9, -0.27 |
| 317.0 | A | 0, 0.04 | 73, -4.73 | 0, -0.01 |
| 325.0 | A | 0, 0.01 | 58, -3.93 | 0, 0.00 |
| 334.9 | A | 0, 0.01 | 63, -4.53* | 0, -0.01 |
| 335.8 | A | 0, 0.01 | 97, -6.87 | 0, 0.00 |
| 337.7 | A | 0, 0.01 | 97, -6.46* | 0, -0.01 |
| 340.2 | A | 0, 0.00 | 99, -6.98 | 0, -0.01 |
| 346.4 | A | 34, 4.35 | 64, -4.64 | 2, -0.09 |
| 380.7 | A | 0, 0.01 | 53, -4.18 | 46, -1.89 |
| 394.9 | A | 4, 0.54 | 96, -7.84 | 0, 0.00 |
| 435.8 | A | 0, 0.00 | 100, -9.00 | 0, 0.00 |
| 443.0 | A | 0, 0.02 | 35, -3.19 | 0, -0.01 |
| 461.4 | A | 1, 0.08 | 36, -3.44 | 0, -0.01 |
| 462.5 | A | 0, 0.01 | 36, -3.37 | 0, -0.01 |
| 467.2 | A | 29, 4.04 | 51, -4.87 | 0, -0.02 |
| 474.4 | A | 2, 0.58 | 36, -3.49 | 0, -0.01 |
| 479.1 | A | 10, 3.52 | 37, -3.55 | 0, -0.01 |
| 480.8 | A | 1, -0.11 | 34, -3.36 | 0, -0.01 |
| 487.2 | A | 0, 0.02 | 36, -3.62 | 0, -0.01 |
| 491.0 | A | 0, 0.13 | 35, -3.48 | 0, -0.01 |
| 499.9 | A | 1, 0.16 | 34, -3.51 | 0, 0.00 |
| 507.2 | A | 0, 0.01 | 36, -3.78 | 1, -0.03 |
| 531.0 | A | 0, 0.10 | 33, -3.58 | 2, -0.09 |
| 534.8 | A | 1, 0.18 | 35, -3.78 | 0, -0.02 |
| 558.5 | A | 85, 18.74 | 13, -1.43 | 0, 0.00 |
| 634.1 | A | 1, 0.15 | 35, -4.56 | 0, 0.00 |
| 640.8 | A | 1, 0.08 | 35, -4.64 | 0, 0.00 |
| 644.3 | A | 20, 0.48 | 30, -4.38 | 0, 0.00 |
| 646.3 | A | 65, 21.47 | 18, -2.02 | 0, -0.01 |
| 706.7 | A | 85, 23.63 | 14, -2.09 | 0, 0.00 |
| 768.4 | A | 86, 25.88 | 14, -2.18 | 0, 0.00 |
| 821.3 | A | 86, 27.70 | 14, -2.32 | 0, 0.00 |

For a small change of mass, or a mode that the element dominates, and unless the mode mixes with a near one of its own symmetry, a shift is close to ω[√(1 − s(1 − m/m′)) − 1], where m and m′ are the two masses and s is the element's share of the kinetic energy. That is exact for a diatomic molecule, and for any mode to first order in the change of mass. For the mode at 821 cm⁻¹ (A) with ¹⁰B that is 821.3 × [√(1 − 0.861 × -0.0796) − 1] = 27.68 cm⁻¹, against 27.70 from the whole matrix. The shifts are harmonic, and leave out the change of volume and the disorder of a mixture of isotopes.

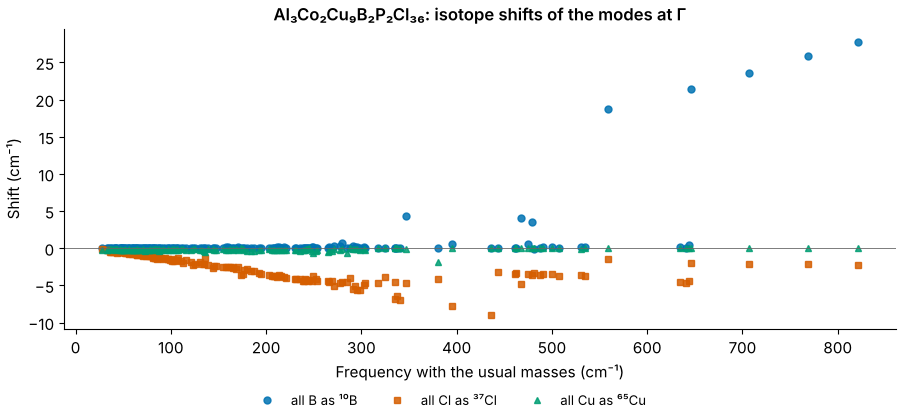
How far each real mode at Γ of polymorph F2 of Al3Co2Cu9B2P2Cl36 moves when all atoms of one element are given another isotope's mass.
